# Fermi surface and conduction: Mn2Si3S9O, polymorph S473

The bands are VASP's, in r²SCAN, with a Hubbard U where the polymorph has one.

The nominal charges in Mn2Si3S9O are Mn +4, Si +4, S -2 and O -2.

## Fermi surface and conduction of Mn2Si3S9O (S473)

The values are those of state S473, which stands for the polymorph.

The cell, in Å, is the one relaxed in r²SCAN+rVV10, with 15 atoms. Tensors are in its Cartesian frame.

```
    0.0000     3.3567     0.0000
   -0.6792     0.0000     6.3335
   14.6289    -1.6783    -0.1309
```

The density was found in r²SCAN+U, in VASP, with plane waves to 500 eV on a 9×5×9 mesh. 2 atoms start with a moment (parallel, as in the lowest of the calculated orders), and on the density's mesh the cell ends with 8.18 μB. The moments are kept fully ordered at every temperature. U − J is 1.8 eV on Mn, as fixed by matching HSE06's moment in this compound. The open shells' filling and moments are those in which this run settled, from one start. A lower state could change these values by far more than their error bars. The levels were then calculated on a 20×12×20 mesh, at 1272 distinct points, and BoltzTraP2's Fourier series carried them to a 147×77×33 one. All that took 5980 s on 16 CPUs (AMD EPYC). These are the levels of the 5 bands that come nearest to the Fermi level, in eV from VASP's value of it, at the 120 points where one is nearest.

| k | Band 54↑ | Band 55↑ | Band 56↑ | Band 57↑ | Band 47↓ |
| --- | --- | --- | --- | --- | --- |
| (0.25, 0.5, 0) | −1.123 | −0.545 | 0.000 | 0.320 | −1.182 |
| (−0.3, 0.25, 0.05) | −1.044 | −0.736 | 0.000 | 0.307 | −1.426 |
| (0.25, −0.333, 0.1) | −1.014 | −0.576 | 0.000 | 0.292 | −1.196 |
| (0.3, −0.25, 0.25) | −1.044 | −0.738 | 0.000 | 0.305 | −1.423 |
| (0.25, −0.333, 0.3) | −1.013 | −0.576 | 0.000 | 0.290 | −1.194 |
| (−0.25, 0.417, 0) | −1.089 | −0.554 | 0.001 | 0.313 | −1.187 |
| (−0.25, 0.417, 0.05) | −1.089 | −0.553 | −0.001 | 0.313 | −1.187 |
| (−0.25, 0.5, 0.05) | −1.124 | −0.544 | −0.001 | 0.320 | −1.183 |
| (0.25, −0.333, 0.05) | −1.014 | −0.575 | −0.001 | 0.292 | −1.197 |
| (0.25, 0.417, 0.15) | −1.088 | −0.553 | −0.001 | 0.311 | −1.185 |
| (0.25, −0.333, 0.15) | −1.013 | −0.576 | 0.001 | 0.292 | −1.195 |
| (0.25, 0.417, 0.2) | −1.087 | −0.554 | 0.001 | 0.311 | −1.184 |
| (0.3, −0.25, 0.2) | −1.044 | −0.738 | 0.001 | 0.306 | −1.424 |
| (0.25, −0.333, 0.25) | −1.012 | −0.576 | 0.001 | 0.291 | −1.194 |
| (−0.3, 0.25, 0) | −1.044 | −0.736 | 0.002 | 0.307 | −1.426 |
| (0.25, 0.5, 0.05) | −1.123 | −0.546 | 0.002 | 0.320 | −1.182 |
| (−0.3, 0.25, 0.1) | −1.044 | −0.736 | −0.002 | 0.306 | −1.426 |
| (−0.25, 0.5, 0.1) | −1.124 | −0.544 | −0.002 | 0.320 | −1.183 |
| (0.25, −0.333, 0.2) | −1.013 | −0.576 | 0.002 | 0.291 | −1.195 |
| (0.3, −0.25, 0.3) | −1.044 | −0.738 | −0.002 | 0.305 | −1.422 |
| (0.25, −0.333, 0.35) | −1.013 | −0.575 | −0.002 | 0.290 | −1.194 |
| (0.3, 0.333, 0) | −1.053 | −0.724 | 0.003 | 0.320 | −1.408 |
| (−0.25, 0.333, 0) | −1.015 | −0.574 | −0.003 | 0.292 | −1.197 |
| (0.3, 0.333, 0.05) | −1.053 | −0.725 | 0.003 | 0.320 | −1.407 |
| (0.3, −0.25, 0.05) | −1.044 | −0.737 | 0.003 | 0.307 | −1.426 |
| (0.3, 0.333, 0.1) | −1.053 | −0.726 | 0.003 | 0.319 | −1.407 |
| (0.25, 0.417, 0.1) | −1.089 | −0.552 | −0.003 | 0.311 | −1.185 |
| (−0.25, 0.417, 0.1) | −1.090 | −0.552 | −0.003 | 0.313 | −1.187 |
| (0.3, −0.25, 0.1) | −1.044 | −0.737 | 0.003 | 0.307 | −1.425 |
| (0.3, −0.25, 0.15) | −1.044 | −0.737 | 0.003 | 0.307 | −1.425 |
| (0.25, −0.417, 0.05) | −1.088 | −0.555 | 0.004 | 0.313 | −1.186 |
| (−0.3, −0.333, 0.05) | −1.053 | −0.724 | 0.004 | 0.320 | −1.409 |
| (−0.3, 0.25, 0.15) | −1.044 | −0.736 | −0.004 | 0.306 | −1.425 |
| (0.25, 0.417, 0.25) | −1.086 | −0.555 | 0.004 | 0.311 | −1.184 |
| (0.25, 0.417, 0) | −1.090 | −0.551 | −0.005 | 0.312 | −1.186 |
| (0.25, 0.417, 0.05) | −1.089 | −0.551 | −0.005 | 0.311 | −1.186 |
| (0.25, 0.5, 0.1) | −1.122 | −0.547 | 0.005 | 0.320 | −1.182 |
| (−0.25, −0.417, 0.1) | −1.090 | −0.551 | −0.005 | 0.312 | −1.187 |
| (0.3, 0.333, 0.15) | −1.053 | −0.727 | 0.005 | 0.320 | −1.407 |
| (0.3, 0.25, 0.35) | −1.044 | −0.738 | −0.005 | 0.304 | −1.422 |
| (0.25, 0.333, 0.35) | −1.014 | −0.574 | −0.005 | 0.290 | −1.193 |
| (−0.25, 0.333, 0.05) | −1.016 | −0.573 | −0.006 | 0.292 | −1.197 |
| (−0.25, −0.417, 0.05) | −1.090 | −0.551 | −0.006 | 0.312 | −1.187 |
| (0.25, −0.417, 0.1) | −1.087 | −0.556 | 0.006 | 0.313 | −1.186 |
| (−0.3, −0.333, 0.1) | −1.053 | −0.724 | 0.006 | 0.321 | −1.409 |
| (0.25, 0.417, 0.3) | −1.086 | −0.556 | 0.006 | 0.311 | −1.184 |
| (−0.3, −0.25, 0.1) | −1.044 | −0.736 | −0.007 | 0.305 | −1.425 |
| (0.25, 0.5, 0.15) | −1.122 | −0.548 | 0.007 | 0.320 | −1.181 |
| (0.3, 0.333, 0.2) | −1.052 | −0.728 | 0.007 | 0.320 | −1.406 |
| (0.3, 0.25, 0.3) | −1.044 | −0.738 | −0.007 | 0.303 | −1.421 |
| (0.25, 0.333, 0.3) | −1.014 | −0.573 | −0.007 | 0.289 | −1.193 |
| (−0.3, 0.333, 0.15) | −1.053 | −0.724 | 0.008 | 0.321 | −1.410 |
| (0.05, 0, 0) | −0.546 | −0.402 | 0.910 | 1.282 | −0.009 |
| (0.05, 0, 0.05) | −0.547 | −0.402 | 0.910 | 1.282 | −0.009 |
| (−0.3, −0.25, 0.05) | −1.044 | −0.736 | −0.009 | 0.304 | −1.424 |
| (0.05, 0, 0.1) | −0.547 | −0.401 | 0.909 | 1.283 | −0.009 |
| (−0.25, 0.333, 0.1) | −1.017 | −0.572 | −0.009 | 0.292 | −1.198 |
| (0.05, 0, 0.15) | −0.548 | −0.401 | 0.909 | 1.283 | −0.009 |
| (0.25, −0.417, 0.15) | −1.087 | −0.557 | 0.009 | 0.313 | −1.185 |
| (0.05, 0, 0.2) | −0.548 | −0.401 | 0.908 | 1.283 | −0.009 |
| (0.05, 0, 0.25) | −0.549 | −0.400 | 0.907 | 1.284 | −0.009 |
| (0.3, 0.25, 0.25) | −1.044 | −0.738 | −0.009 | 0.303 | −1.421 |
| (0.3, 0.333, 0.25) | −1.052 | −0.729 | 0.009 | 0.320 | −1.407 |
| (0.05, 0, 0.3) | −0.550 | −0.400 | 0.907 | 1.284 | −0.009 |
| (0.05, 0, 0.35) | −0.550 | −0.400 | 0.906 | 1.285 | −0.009 |
| (0.25, 0.417, 0.35) | −1.085 | −0.557 | 0.009 | 0.311 | −1.184 |
| (0.05, 0, 0.4) | −0.551 | −0.400 | 0.906 | 1.285 | −0.009 |
| (0.05, 0, 0.45) | −0.551 | −0.400 | 0.905 | 1.285 | −0.009 |
| (−0.3, 0.333, 0.1) | −1.052 | −0.725 | 0.010 | 0.322 | −1.410 |
| (0.05, −0.083, 0.15) | −0.558 | −0.416 | 0.909 | 1.282 | −0.010 |
| (0.25, 0.5, 0.2) | −1.121 | −0.549 | 0.010 | 0.320 | −1.181 |
| (0.25, −0.417, 0.2) | −1.086 | −0.558 | 0.010 | 0.313 | −1.185 |
| (0.05, −0.083, 0.2) | −0.559 | −0.415 | 0.909 | 1.283 | −0.010 |
| (0.05, 0.083, 0.25) | −0.559 | −0.409 | 0.907 | 1.284 | −0.010 |
| (0.25, 0.333, 0.25) | −1.015 | −0.572 | −0.010 | 0.289 | −1.194 |
| (0.05, −0.083, 0.25) | −0.559 | −0.415 | 0.908 | 1.283 | −0.010 |
| (0.05, 0.083, 0.3) | −0.559 | −0.409 | 0.906 | 1.285 | −0.010 |
| (0.05, −0.083, 0.3) | −0.560 | −0.414 | 0.907 | 1.283 | −0.010 |
| (0.05, 0.083, 0.35) | −0.560 | −0.410 | 0.906 | 1.285 | −0.010 |
| (0.25, −0.417, 0.35) | −1.085 | −0.558 | 0.010 | 0.312 | −1.184 |
| (0.05, −0.083, 0.35) | −0.560 | −0.414 | 0.907 | 1.284 | −0.010 |
| (0.05, 0.083, 0.4) | −0.560 | −0.410 | 0.905 | 1.285 | −0.010 |
| (0.05, −0.083, 0.4) | −0.561 | −0.413 | 0.906 | 1.284 | −0.010 |
| (0.05, 0.083, 0.45) | −0.561 | −0.411 | 0.905 | 1.285 | −0.010 |
| (0.05, −0.083, 0.45) | −0.561 | −0.412 | 0.906 | 1.285 | −0.010 |
| (0.05, 0.083, 0) | −0.557 | −0.413 | 0.910 | 1.282 | −0.011 |
| (−0.05, 0.083, 0) | −0.557 | −0.414 | 0.910 | 1.282 | −0.011 |
| (0.3, 0.25, 0) | −1.044 | −0.736 | −0.011 | 0.303 | −1.423 |
| (0.05, 0.083, 0.05) | −0.557 | −0.412 | 0.909 | 1.282 | −0.011 |
| (0.05, −0.083, 0.05) | −0.557 | −0.415 | 0.910 | 1.282 | −0.011 |
| (0.05, 0.083, 0.1) | −0.557 | −0.411 | 0.909 | 1.283 | −0.011 |
| (−0.25, −0.333, 0.1) | −1.017 | −0.571 | −0.011 | 0.292 | −1.197 |
| (0.05, −0.083, 0.1) | −0.558 | −0.415 | 0.910 | 1.282 | −0.011 |
| (0.05, 0.083, 0.15) | −0.558 | −0.411 | 0.908 | 1.283 | −0.011 |
| (0.05, 0.083, 0.2) | −0.558 | −0.410 | 0.907 | 1.284 | −0.011 |
| (0.3, 0.25, 0.2) | −1.044 | −0.738 | −0.011 | 0.302 | −1.421 |
| (0.25, −0.417, 0.25) | −1.085 | −0.558 | 0.011 | 0.312 | −1.184 |
| (0.25, −0.417, 0.3) | −1.085 | −0.558 | 0.011 | 0.312 | −1.184 |
| (0.3, 0.25, 0.05) | −1.044 | −0.737 | −0.012 | 0.303 | −1.422 |
| (0.3, 0.25, 0.1) | −1.044 | −0.737 | −0.012 | 0.302 | −1.421 |
| (0.25, −0.25, 0.1) | −0.949 | −0.594 | −0.012 | 0.264 | −1.207 |
| (0.3, 0.25, 0.15) | −1.044 | −0.737 | −0.012 | 0.302 | −1.421 |
| (0.25, 0.333, 0.2) | −1.016 | −0.571 | −0.012 | 0.289 | −1.194 |
| (0.25, 0.5, 0.25) | −1.121 | −0.550 | 0.012 | 0.320 | −1.180 |
| (0.3, 0.333, 0.3) | −1.051 | −0.729 | 0.012 | 0.321 | −1.407 |
| (−0.3, 0.333, 0.05) | −1.052 | −0.725 | 0.013 | 0.322 | −1.410 |
| (−0.3, −0.417, 0.05) | −1.074 | −0.718 | 0.013 | 0.336 | −1.396 |
| (−0.25, −0.333, 0.05) | −1.018 | −0.571 | −0.013 | 0.291 | −1.197 |
| (0.25, −0.25, 0.05) | −0.950 | −0.594 | −0.013 | 0.265 | −1.208 |
| (0.25, −0.25, 0.15) | −0.949 | −0.594 | −0.013 | 0.264 | −1.207 |
| (0.05, −0.167, 0.25) | −0.571 | −0.428 | 0.907 | 1.282 | −0.013 |
| (0.25, 0.5, 0.3) | −1.121 | −0.551 | 0.013 | 0.320 | −1.180 |
| (0.05, −0.167, 0.3) | −0.571 | −0.427 | 0.907 | 1.282 | −0.013 |
| (0.05, −0.167, 0.35) | −0.571 | −0.426 | 0.906 | 1.283 | −0.013 |
| (0.05, 0.167, 0.4) | −0.570 | −0.420 | 0.905 | 1.284 | −0.013 |
| (0.05, −0.167, 0.4) | −0.571 | −0.425 | 0.906 | 1.283 | −0.013 |
| (0.05, 0.167, 0.45) | −0.571 | −0.422 | 0.905 | 1.284 | −0.013 |
| (0.05, −0.167, 0.45) | −0.571 | −0.423 | 0.905 | 1.284 | −0.013 |
| (0.05, 0.167, 0) | −0.570 | −0.423 | 0.908 | 1.282 | −0.014 |
| (−0.05, 0.167, 0) | −0.570 | −0.425 | 0.908 | 1.282 | −0.014 |

For the density VASP printed:

```
       N       E                     dE             d eps       ncg     rms          rms(c)
DAV:   1     0.994520446313E+03    0.99452E+03   -0.44990E+04 45616   0.137E+03
DAV:   2    -0.575389649103E+02   -0.10521E+04   -0.97938E+03 57248   0.642E+02
DAV:   3    -0.180714324772E+03   -0.12318E+03   -0.11924E+03 63304   0.222E+02
DAV:   4    -0.186071719180E+03   -0.53574E+01   -0.52033E+01 59696   0.428E+01
DAV:   5    -0.186326312713E+03   -0.25459E+00   -0.24862E+00 61968   0.131E+01
DAV:   6    -0.186346455966E+03   -0.20143E-01   -0.19865E-01 60056   0.238E+00    0.327E+01
DAV:   7    -0.147981060477E+03    0.38365E+02   -0.54025E+01 56616   0.111E+02    0.153E+01
DAV:   8    -0.148871657563E+03   -0.89060E+00   -0.59091E+00 61544   0.260E+01    0.116E+01
DAV:   9    -0.149037324858E+03   -0.16567E+00   -0.22640E+00 61472   0.167E+01    0.583E+00
DAV:  10    -0.149106412692E+03   -0.69088E-01   -0.61373E-01 56960   0.653E+00    0.330E+00
DAV:  11    -0.149150305181E+03   -0.43892E-01   -0.18511E-01 58552   0.873E+00    0.994E-01
DAV:  12    -0.149165431563E+03   -0.15126E-01   -0.57677E-02 56128   0.333E+00    0.482E-01
DAV:  13    -0.149165028016E+03    0.40355E-03   -0.94333E-03 62216   0.136E+00    0.333E-01
DAV:  14    -0.149165596202E+03   -0.56819E-03   -0.42237E-03 57544   0.807E-01    0.132E-01
DAV:  15    -0.149165751866E+03   -0.15566E-03   -0.77760E-04 59384   0.308E-01    0.769E-02
DAV:  16    -0.149165792104E+03   -0.40238E-04   -0.21467E-04 42096   0.189E-01    0.389E-02
DAV:  17    -0.149165815280E+03   -0.23176E-04   -0.14332E-04 38432   0.141E-01    0.198E-02
DAV:  18    -0.149165827759E+03   -0.12479E-04   -0.11384E-04 32200   0.100E-01    0.137E-02
DAV:  19    -0.149165831365E+03   -0.36060E-05   -0.17548E-05 23744   0.101E-01    0.756E-03
DAV:  20    -0.149165835343E+03   -0.39782E-05   -0.18540E-05 24872   0.715E-02    0.605E-03
DAV:  21    -0.149165837259E+03   -0.19153E-05   -0.15427E-05 22744   0.802E-02
   1 F= -.14916584E+03 E0= -.14916049E+03  d E =-.106862E-01  mag=     8.1798
```

### The Fermi surface

Counting the electrons on the fine mesh at 300 K puts the Fermi level −15 meV from VASP's. The sheets are:

| Band | Share of the zone filled | States per eV and cell | Speed (10⁶ m/s) | Width (eV) |
| --- | --- | --- | --- | --- |
| 56↑ | 0.094 | 1.55 | 0.16 | 1.08 |
| 47↓ | 0.906 | 0.717 | 0.23 | 1.62 |

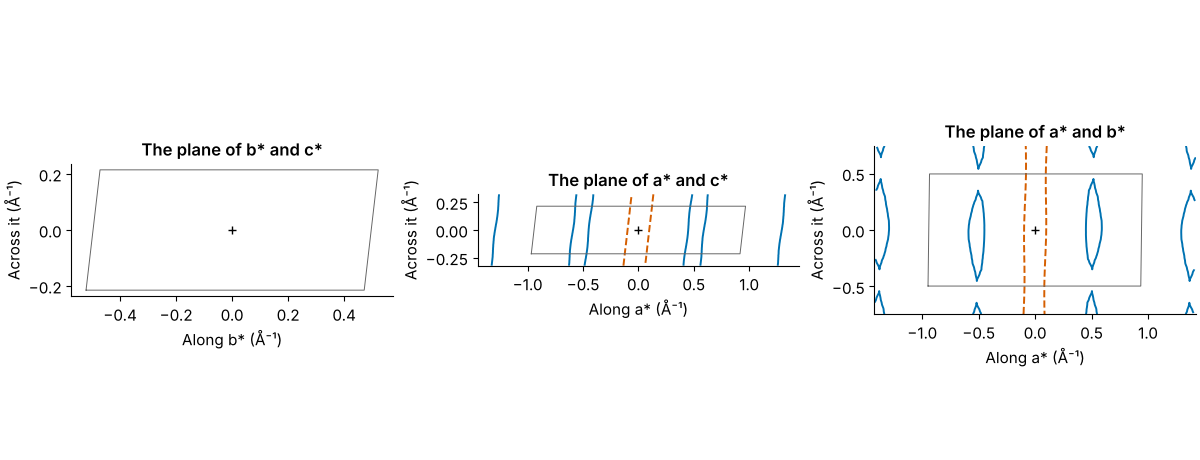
The Fermi surface of Mn2Si3S9O (S473), cut by three planes through Γ, which the cross marks. The grey outline is one cell of the reciprocal lattice, whose a*, b* and c* lie along the Cartesian directions (0.11, 0.99, 0.01), (0.01, 0.00, 1.00) and (0.99, 0.00, 0.11). No sheet crosses a plane that is empty. Colours tell the bands apart. Dashed lines are those of spin ↓, the minority.

### Conduction

With one time τ between collisions, σ/τ = e² ∑ vv (−∂f/∂E) over a unit volume. At 300 K, in 10¹⁹ S/(m s), it is:

```
    0.010     0.000     0.000
    0.000     4.016     0.000
    0.000     0.000     0.041
```

Each principal value gives a plasma energy ħ√(σ/τε₀). With one free path λ instead, σ/λ is the same sum with each term over its speed. In 10¹⁴ S/m² it is:

```
    0.011     0.000     0.000
    0.000     1.903     0.000
    0.000     0.000     0.042
```

2 bands cross the Fermi level, with 0.15 states per eV and atom and a root mean square speed of 0.19×10⁶ m/s. The unscreened plasma energies along the principal axes are 0.069, 0.14 and 1.4 eV. The product of the resistivity and the free path is 150×10⁻¹⁶ Ω m², the inverse of the mean σ/λ, which is for grains side by side.

| T (K) | Fermi level (meV) | States per eV and atom | σ/τ (S/(m s)) | σ/τ on the coarser mesh | S (μV/K) | S on the coarser mesh |
| --- | --- | --- | --- | --- | --- | --- |
| 300 | −15 | 0.151 | 1.36×10¹⁹ | 1.14×10¹⁹ | −25.2 | −22.8 |
| 600 | −28 | 0.116 | 1.30×10¹⁹ | 1.15×10¹⁹ | −23.6 | −21.7 |
| 900 | −43 | 0.103 | 1.33×10¹⁹ | 1.22×10¹⁹ | −20.0 | −19.0 |

### Limits

The crystal conducts over twenty times better along (0.00, 1.00, 0.00) than across it. A metal so nearly one-dimensional is prone to a distortion or a spin wave that a larger cell would allow. Across that axis band transport hardly applies. A mesh twice as coarse, on the same density, changes the mean σ/τ by 16%, and a Fourier series smooths the places where bands cross. Spin–orbit coupling is left out. The time between collisions wasn't calculated, since that needs the coupling to phonons, so no resistivity is predicted. One time for all carriers often gives a metal's Seebeck coefficient the wrong sign.
